# Piezoelectricity, polarisation and second harmonics: Zr5Po4F12, polymorph S2

The nominal charges in Zr5Po4F12 are Zr +4, Po -2 and F -1.

## Strained cells

The point group 1 has no inversion centre, so a strain can polarise the crystal. The relaxed cell was strained in each of the six ways, in both senses, with the atoms held at their fractional places. Each cell gave its polarisation as a Berry phase, its stress and its forces, in r²SCAN+rVV10 in our DFT code, on a mesh of 6×5×3 k-points. Shears are engineering strains, and a positive stress is a tension. The phases are along the cell's three vectors, in cycles, and only their changes mean anything. For each cell our DFT code printed the axis, the mesh, and the electronic, ionic and total phases, and returned the stress in GPa, as xx, yy, zz, yz, xz and xy, and the forces in eV/Å:

```
strain xx +1%
b1 6×5×3 -0.19997869 265.42855868 265.22857999
b2 6×5×3 0.77392795 290.14477292 290.91870087
b3 6×5×3 -0.23976504 215.29180456 215.05203952
stress 2.2227 0.4056 0.3857 0.0276 0.0015 -0.0003
F1 0.00908 -0.02587 0.01245
F2 -0.00304 0.08873 -0.01114
F3 -0.02669 0.01571 -0.03008
F4 0.00947 0.03589 0.01158
F5 -0.04374 -0.01787 0.01300
F6 0.00040 0.02255 -0.00747
F7 -0.00167 -0.01481 -0.03450
F8 0.00070 -0.12907 -0.05495
F9 0.00018 -0.01133 0.08030
F10 0.03950 -0.01063 0.00838
F11 -0.00112 0.08088 0.05890
F12 0.04378 -0.01779 0.01314
F13 -0.00918 -0.02532 0.01239
F14 -0.00241 -0.02303 -0.12619
F15 0.02635 0.01546 -0.02832
F16 -0.00953 0.03603 0.01159
F17 0.03615 0.00320 0.00832
F18 -0.00133 -0.08426 -0.03428
F19 0.00178 -0.01555 -0.03446
F20 -0.00196 -0.11968 -0.05226
F21 0.00265 0.04922 0.01276
F22 -0.03886 -0.00971 0.00777
F23 -0.03560 0.00172 0.00885
F24 0.00108 -0.10761 -0.08658
Zr1 0.01910 0.00365 0.01539
Zr2 -0.01305 0.07023 0.10197
Zr3 0.02348 -0.00437 -0.02994
Zr4 -0.09346 -0.04488 -0.04353
Zr5 0.01088 0.13297 0.05677
Zr6 -0.01924 0.00524 0.01399
Zr7 0.01361 0.07092 0.10536
Zr8 -0.02223 -0.00511 -0.02673
Zr9 0.09366 -0.04656 -0.04396
Zr10 -0.00866 0.13914 0.06424
Po1 0.00135 0.02714 0.02586
Po2 0.00308 0.04741 -0.01729
Po3 -0.00060 -0.04951 -0.02356
Po4 -0.00003 -0.05355 0.01851
Po5 -0.00170 0.01603 0.03249
Po6 -0.00280 0.04468 -0.02281
Po7 0.00108 -0.04872 -0.02121
Po8 -0.00046 -0.04158 0.03540

strain xx -1%
b1 6×5×3 -0.19923125 265.42855868 265.22932743
b2 6×5×3 0.77280580 290.14477292 290.91757872
b3 6×5×3 -0.23462270 215.29180456 215.05718186
stress -2.3710 -0.4524 -0.4170 -0.0506 -0.0013 0.0011
F1 -0.00921 0.02660 -0.01170
F2 0.00321 -0.09790 0.01064
F3 0.02843 -0.01347 0.02876
F4 -0.01030 -0.03496 -0.00937
F5 0.04471 0.01878 -0.01098
F6 -0.00141 -0.02472 0.00900
F7 0.00227 0.01511 0.03624
F8 -0.00065 0.14518 0.06204
F9 -0.00001 0.01121 -0.08932
F10 -0.04231 0.01095 -0.00811
F11 0.00162 -0.08894 -0.06443
F12 -0.04481 0.01910 -0.01041
F13 0.00944 0.02654 -0.01153
F14 0.00251 0.02619 0.14415
F15 -0.02867 -0.01337 0.02765
F16 0.01035 -0.03534 -0.00965
F17 -0.03754 -0.00298 -0.01004
F18 0.00227 0.09259 0.03520
F19 -0.00210 0.01524 0.03589
F20 0.00215 0.13687 0.05838
F21 -0.00278 -0.05896 -0.01592
F22 0.04222 0.00885 -0.00826
F23 0.03677 -0.00167 -0.00973
F24 -0.00218 0.11941 0.09882
Zr1 -0.02344 -0.00654 -0.02137
Zr2 0.01701 -0.07807 -0.11701
Zr3 -0.01375 0.00704 0.03113
Zr4 0.09395 0.04360 0.04467
Zr5 -0.01200 -0.14698 -0.06603
Zr6 0.02384 -0.00817 -0.02003
Zr7 -0.01711 -0.07993 -0.11941
Zr8 0.01179 0.00880 0.02732
Zr9 -0.09418 0.04564 0.04426
Zr10 0.01040 -0.15267 -0.07616
Po1 -0.00058 -0.03037 -0.02661
Po2 -0.00331 -0.05401 0.02050
Po3 0.00034 0.05343 0.02769
Po4 0.00026 0.06548 -0.01142
Po5 0.00094 -0.01782 -0.03294
Po6 0.00274 -0.05267 0.02683
Po7 -0.00087 0.05458 0.02785
Po8 0.00001 0.04838 -0.03642

strain yy +1%
b1 6×5×3 -0.20006460 265.42855868 265.22849408
b2 6×5×3 0.77465140 290.14477292 290.91942432
b3 6×5×3 -0.24137858 215.29180456 215.05042598
stress 0.4306 1.6167 0.6423 -0.0397 -0.0001 -0.0001
F1 -0.00614 -0.08851 0.07719
F2 -0.00119 0.11317 -0.05462
F3 -0.00727 0.09670 -0.04213
F4 -0.00338 0.06119 0.01484
F5 -0.02423 -0.04124 0.02407
F6 0.00009 0.00420 -0.00783
F7 -0.00071 0.08281 -0.09634
F8 -0.00090 -0.06111 -0.01432
F9 0.00005 -0.01967 0.04914
F10 0.07045 0.04876 0.00976
F11 0.00035 0.13598 0.06169
F12 0.02429 -0.04154 0.02463
F13 0.00452 -0.08187 0.08113
F14 0.00011 0.00233 0.00770
F15 0.00702 0.09710 -0.04006
F16 0.00360 0.06104 0.01567
F17 0.03403 -0.00894 -0.03344
F18 -0.00047 -0.16970 -0.06734
F19 0.00123 0.07882 -0.09780
F20 0.00126 -0.07976 -0.00120
F21 0.00048 0.06206 0.00211
F22 -0.07082 0.05418 0.00909
F23 -0.03228 -0.00867 -0.03417
F24 0.00002 -0.01579 -0.01669
Zr1 -0.00010 -0.04684 0.02869
Zr2 0.00316 -0.04790 0.01680
Zr3 0.01039 -0.00583 0.03856
Zr4 -0.00592 -0.04540 -0.07335
Zr5 0.01017 0.02901 -0.00759
Zr6 0.00033 -0.04631 0.02543
Zr7 -0.00353 -0.05428 0.01347
Zr8 -0.01075 -0.00577 0.04051
Zr9 0.00694 -0.04483 -0.07413
Zr10 -0.00999 0.02129 -0.00529
Po1 0.00108 0.12696 0.01933
Po2 0.00077 0.15268 0.02892
Po3 -0.00026 -0.14822 -0.00580
Po4 0.00035 -0.15532 -0.00766
Po5 -0.00167 0.09345 0.05422
Po6 -0.00095 0.15808 0.02779
Po7 0.00056 -0.14131 -0.00567
Po8 -0.00066 -0.12098 0.01479

strain yy -1%
b1 6×5×3 -0.19899890 265.42855868 265.22955978
b2 6×5×3 0.77231831 290.14477292 290.91709123
b3 6×5×3 -0.23275615 215.29180456 215.05904841
stress -0.4266 -1.7481 -0.6858 0.0250 0.0003 0.0011
F1 0.00728 0.09501 -0.07669
F2 0.00119 -0.11491 0.05219
F3 0.00760 -0.09899 0.03770
F4 0.00351 -0.06311 -0.01714
F5 0.02409 0.04322 -0.02470
F6 -0.00105 -0.00325 0.00837
F7 0.00124 -0.08957 0.10826
F8 0.00162 0.06294 0.01557
F9 0.00008 0.01874 -0.04925
F10 -0.08248 -0.05441 -0.01066
F11 0.00026 -0.13768 -0.06517
F12 -0.02424 0.04397 -0.02458
F13 -0.00543 0.08836 -0.08099
F14 -0.00029 -0.00421 -0.00615
F15 -0.00792 -0.09953 0.03631
F16 -0.00373 -0.06311 -0.01822
F17 -0.03636 0.01037 0.02576
F18 0.00127 0.17311 0.06743
F19 -0.00147 -0.08587 0.10947
F20 -0.00185 0.08334 0.00216
F21 -0.00031 -0.06520 -0.00440
F22 0.08349 -0.06146 -0.01075
F23 0.03426 0.00965 0.02746
F24 -0.00097 0.01471 0.01765
Zr1 -0.00362 0.05210 -0.03466
Zr2 0.00310 0.05822 -0.01737
Zr3 -0.00343 0.00507 -0.04127
Zr4 0.00716 0.03783 0.07676
Zr5 -0.01242 -0.02944 0.00620
Zr6 0.00349 0.05129 -0.03137
Zr7 -0.00212 0.06405 -0.01244
Zr8 0.00311 0.00575 -0.04351
Zr9 -0.00835 0.03728 0.07671
Zr10 0.01280 -0.02027 0.00272
Po1 -0.00021 -0.13765 -0.01632
Po2 -0.00092 -0.16111 -0.02679
Po3 -0.00017 0.15414 0.00678
Po4 -0.00007 0.17085 0.01863
Po5 0.00093 -0.09980 -0.05439
Po6 0.00088 -0.16842 -0.02501
Po7 -0.00017 0.14858 0.00908
Po8 0.00023 0.12939 -0.01330

strain zz +1%
b1 6×5×3 -0.20055496 265.42855868 265.22800371
b2 6×5×3 0.77106670 290.14477292 290.91583962
b3 6×5×3 -0.23626918 215.29180456 215.05553538
stress 0.4029 0.6343 1.9739 -0.0168 -0.0017 0.0008
F1 0.01087 -0.06255 0.23259
F2 -0.00039 0.06344 -0.08554
F3 -0.03705 0.09882 -0.16354
F4 0.02534 0.02648 -0.13666
F5 -0.04811 -0.03377 -0.04670
F6 -0.00059 0.00504 0.00018
F7 -0.00660 0.05252 -0.17401
F8 -0.00103 -0.00460 -0.00781
F9 0.00038 -0.01330 0.16112
F10 0.01612 0.00007 0.01096
F11 0.00013 0.03422 0.02365
F12 0.04826 -0.03205 -0.04954
F13 -0.01251 -0.05952 0.25066
F14 -0.00050 -0.02768 -0.07555
F15 0.03648 0.09802 -0.16124
F16 -0.02461 0.02839 -0.12957
F17 0.04224 -0.02169 0.04870
F18 0.00060 -0.03770 -0.01446
F19 0.00602 0.05097 -0.17373
F20 0.00089 0.00535 0.00403
F21 0.00020 0.01157 0.01474
F22 -0.01589 -0.00096 0.01039
F23 -0.03786 -0.02282 0.05929
F24 -0.00013 -0.04464 -0.05624
Zr1 0.00489 -0.04595 -0.07422
Zr2 0.01771 0.02762 0.11481
Zr3 -0.03712 -0.00198 -0.06144
Zr4 0.03091 -0.03119 0.02291
Zr5 -0.02187 0.01187 0.05014
Zr6 -0.00453 -0.04757 -0.07396
Zr7 -0.01897 0.02610 0.12047
Zr8 0.03800 0.00089 -0.07728
Zr9 -0.02992 -0.02944 0.01977
Zr10 0.01790 0.01023 0.04389
Po1 0.00054 0.02641 0.07603
Po2 -0.00344 0.06773 0.06905
Po3 0.00217 -0.08180 -0.02476
Po4 0.00064 -0.04561 0.04487
Po5 0.00004 0.04158 0.08641
Po6 0.00390 0.07289 0.06478
Po7 -0.00190 -0.07785 -0.01865
Po8 -0.00122 -0.03753 0.07557

strain zz -1%
b1 6×5×3 -0.19848580 265.42855868 265.23007288
b2 6×5×3 0.77584371 290.14477292 290.92061663
b3 6×5×3 -0.23763879 215.29180456 215.05416577
stress -0.3993 -0.6941 -2.1277 0.0039 0.0022 0.0000
F1 -0.01207 0.06942 -0.25937
F2 0.00038 -0.06585 0.08455
F3 0.04186 -0.10575 0.18243
F4 -0.02809 -0.02275 0.15739
F5 0.05302 0.03547 0.05648
F6 -0.00034 -0.00432 -0.00001
F7 0.00803 -0.05480 0.18132
F8 0.00171 0.00468 0.00904
F9 -0.00029 0.01384 -0.16505
F10 -0.01799 -0.00061 -0.01160
F11 0.00047 -0.03304 -0.02111
F12 -0.05323 0.03398 0.06030
F13 0.01408 0.06715 -0.27847
F14 0.00031 0.02762 0.07913
F15 -0.04185 -0.10491 0.18087
F16 0.02728 -0.02516 0.14943
F17 -0.04589 0.02059 -0.04094
F18 0.00017 0.03579 0.00963
F19 -0.00709 -0.05388 0.18069
F20 -0.00138 -0.00459 -0.00485
F21 -0.00004 -0.01304 -0.01562
F22 0.01833 -0.00071 -0.01183
F23 0.04083 0.02171 -0.05134
F24 -0.00083 0.04569 0.05840
Zr1 -0.00877 0.04524 0.07614
Zr2 -0.01902 -0.02016 -0.12480
Zr3 0.04405 -0.00749 0.07325
Zr4 -0.03739 0.02666 -0.04117
Zr5 0.02424 -0.00664 -0.06256
Zr6 0.00849 0.04680 0.07558
Zr7 0.02097 -0.01950 -0.12955
Zr8 -0.04585 -0.00983 0.09014
Zr9 0.03620 0.02510 -0.03876
Zr10 -0.01910 -0.00443 -0.05708
Po1 0.00026 -0.03073 -0.08175
Po2 0.00353 -0.07600 -0.07503
Po3 -0.00277 0.08748 0.02778
Po4 -0.00041 0.05690 -0.04224
Po5 -0.00087 -0.04478 -0.09181
Po6 -0.00426 -0.08333 -0.07004
Po7 0.00246 0.08490 0.02373
Po8 0.00087 0.04328 -0.08118

strain yz +2%
b1 6×5×3 -0.20723770 265.42855868 265.22132098
b2 6×5×3 0.75849363 290.14477292 290.90326655
b3 6×5×3 -0.23846636 215.29180456 215.05333820
stress 0.0777 -0.1069 -0.0718 0.9778 0.0011 0.0010
F1 -0.00765 0.10046 -0.05488
F2 0.00136 -0.09434 0.14397
F3 0.00422 -0.01377 0.09587
F4 0.00514 0.06696 0.07001
F5 0.03533 0.05139 -0.04740
F6 0.00074 -0.01924 -0.01788
F7 -0.02042 -0.11714 0.07532
F8 -0.00286 -0.00677 0.00910
F9 -0.00041 0.10120 -0.04853
F10 -0.00247 0.08000 0.00539
F11 0.00120 0.11864 0.04239
F12 -0.03548 0.05113 -0.04378
F13 0.00690 0.11061 -0.05170
F14 -0.00051 0.01971 -0.04298
F15 -0.00372 -0.01041 0.09253
F16 -0.00436 0.06721 0.07543
F17 0.00163 -0.03118 -0.00939
F18 0.00009 -0.11315 -0.06610
F19 0.02137 -0.11998 0.07305
F20 0.00375 0.00004 0.04510
F21 0.00006 0.03422 0.02938
F22 0.00182 0.07873 0.00354
F23 -0.00431 -0.03364 -0.01387
F24 -0.00134 -0.03145 -0.05531
Zr1 -0.00895 0.04781 0.01432
Zr2 0.00153 0.01714 -0.11366
Zr3 0.06912 0.06066 0.09531
Zr4 -0.03485 -0.28285 -0.03244
Zr5 -0.02123 -0.06182 -0.05108
Zr6 0.00839 0.04358 0.00644
Zr7 -0.00056 0.01004 -0.11441
Zr8 -0.07006 0.06466 0.10295
Zr9 0.03287 -0.28391 -0.03011
Zr10 0.02246 -0.06312 -0.05354
Po1 0.00164 0.02106 0.05573
Po2 -0.00223 0.02698 0.11189
Po3 -0.00289 -0.00346 -0.16350
Po4 0.00044 -0.03031 -0.11816
Po5 -0.00091 0.08600 0.08432
Po6 0.00288 0.02188 0.12696
Po7 0.00286 0.00017 -0.15013
Po8 -0.00058 0.03630 -0.08001

strain yz -2%
b1 6×5×3 -0.19165079 265.42855868 265.23690788
b2 6×5×3 0.78910777 290.14477292 290.93388069
b3 6×5×3 -0.23612840 215.29180456 215.05567616
stress -0.0780 0.0227 -0.0305 -0.9956 -0.0008 -0.0001
F1 0.00785 -0.09666 0.05391
F2 -0.00133 0.08931 -0.14050
F3 -0.00124 0.00862 -0.09987
F4 -0.00557 -0.08211 -0.07340
F5 -0.02891 -0.04005 0.04850
F6 -0.00175 0.02142 0.01909
F7 0.02073 0.10841 -0.06167
F8 0.00350 0.00596 -0.00695
F9 0.00055 -0.10400 0.04021
F10 -0.00095 -0.07780 -0.00558
F11 -0.00048 -0.12160 -0.04235
F12 0.02900 -0.03934 0.04576
F13 -0.00679 -0.10788 0.04963
F14 0.00037 -0.01899 0.04329
F15 0.00019 0.00487 -0.09639
F16 0.00474 -0.08248 -0.07944
F17 -0.00174 0.03402 0.00051
F18 0.00064 0.11405 0.06352
F19 -0.02141 0.11086 -0.05969
F20 -0.00421 -0.00038 -0.04179
F21 0.00008 -0.03886 -0.03069
F22 0.00212 -0.07759 -0.00447
F23 0.00422 0.03651 0.00542
F24 0.00029 0.03104 0.05901
Zr1 0.00506 -0.04411 -0.01162
Zr2 -0.00496 -0.03636 0.10032
Zr3 -0.06624 -0.03297 -0.10446
Zr4 0.02875 0.27837 0.05798
Zr5 0.02096 0.05423 0.05552
Zr6 -0.00442 -0.03886 -0.00351
Zr7 0.00467 -0.03009 0.10196
Zr8 0.06647 -0.03621 -0.11166
Zr9 -0.02709 0.27934 0.05544
Zr10 -0.02149 0.05721 0.05689
Po1 -0.00091 -0.02378 -0.05526
Po2 0.00232 -0.03881 -0.11767
Po3 0.00293 0.01974 0.15781
Po4 -0.00008 0.04903 0.12674
Po5 0.00011 -0.08653 -0.08504
Po6 -0.00320 -0.03727 -0.13298
Po7 -0.00296 0.01639 0.14566
Po8 0.00015 -0.02666 0.07786

strain xz +2%
b1 6×5×3 -0.21124823 265.42855868 265.21731045
b2 6×5×3 0.77329993 290.14477292 290.91807284
b3 6×5×3 -0.23706007 215.29180456 215.05474449
stress -0.0066 -0.0180 -0.0313 -0.0040 0.6562 -0.0087
F1 0.00586 -0.00233 0.01119
F2 0.03647 0.00041 -0.00186
F3 -0.03803 0.01852 -0.05585
F4 -0.01215 0.00395 0.02203
F5 0.00202 -0.00060 -0.03472
F6 -0.01840 0.00151 -0.00061
F7 -0.08455 -0.02007 -0.02419
F8 -0.03608 -0.00425 -0.00063
F9 0.03878 0.00107 -0.00705
F10 0.01780 0.01991 0.03371
F11 0.05741 0.00105 -0.00296
F12 0.00413 0.00077 0.03577
F13 0.00402 0.00332 -0.01474
F14 -0.12234 -0.00033 0.00189
F15 -0.03825 -0.01465 0.05238
F16 -0.01100 -0.00138 -0.01725
F17 0.02433 -0.00496 0.05331
F18 -0.02012 -0.00024 -0.00205
F19 -0.08135 0.01868 0.02463
F20 -0.02160 0.00265 0.00283
F21 -0.03041 0.00041 -0.00214
F22 0.01894 -0.02322 -0.03368
F23 0.01712 0.00251 -0.04676
F24 -0.08661 -0.00071 0.00086
Zr1 0.05896 -0.02885 -0.00967
Zr2 0.11621 -0.02033 0.01476
Zr3 -0.01460 0.00765 -0.05420
Zr4 -0.01353 -0.04580 0.10363
Zr5 0.00368 -0.01263 -0.01989
Zr6 0.05583 0.01388 0.00758
Zr7 0.11278 0.02354 -0.00431
Zr8 -0.00069 -0.00511 0.05679
Zr9 -0.03037 0.03081 -0.09637
Zr10 0.02793 0.01230 0.00857
Po1 0.03219 -0.00049 -0.00481
Po2 -0.04871 0.00044 0.00102
Po3 -0.00750 0.00686 0.00436
Po4 0.02933 0.00923 0.00078
Po5 0.05704 -0.00212 -0.00414
Po6 -0.05360 -0.00655 0.00574
Po7 -0.01170 0.00815 0.00265
Po8 0.06077 0.00699 -0.00650

strain xz -2%
b1 6×5×3 -0.18794813 265.42855868 265.24061055
b2 6×5×3 0.77347718 290.14477292 290.91825010
b3 6×5×3 -0.23725942 215.29180456 215.05454514
stress -0.0122 -0.0173 -0.0237 -0.0059 -0.6560 0.0097
F1 -0.00635 0.00414 -0.01087
F2 -0.03637 -0.00199 -0.00110
F3 0.03885 -0.01559 0.05267
F4 0.00998 -0.00224 -0.01899
F5 -0.00395 0.00027 0.03533
F6 0.01756 -0.00034 0.00063
F7 0.08220 0.01877 0.02710
F8 0.03781 0.00266 0.00055
F9 -0.03875 0.00131 -0.00743
F10 -0.01914 -0.02328 -0.03294
F11 -0.05676 -0.00070 -0.00299
F12 -0.00224 -0.00072 -0.03441
F13 -0.00356 -0.00094 0.01560
F14 0.12205 0.00034 0.00006
F15 0.03682 0.01745 -0.05500
F16 0.01327 0.00292 0.02019
F17 -0.01957 0.00418 -0.05554
F18 0.02067 -0.00075 -0.00351
F19 0.08401 -0.02066 -0.02219
F20 0.02000 -0.00625 -0.00060
F21 0.03065 0.00067 -0.00177
F22 -0.01708 0.01872 0.03371
F23 -0.02182 -0.00359 0.04551
F24 0.08572 0.00203 -0.00008
Zr1 -0.06273 0.01581 0.00803
Zr2 -0.10924 0.02440 -0.00151
Zr3 0.00813 -0.00429 0.05382
Zr4 0.03133 0.03270 -0.09864
Zr5 -0.00387 0.01290 0.01948
Zr6 -0.05191 -0.02619 -0.00940
Zr7 -0.11900 -0.02074 0.01865
Zr8 0.00645 0.00891 -0.05756
Zr9 0.01239 -0.04375 0.10060
Zr10 -0.02713 -0.01157 -0.01150
Po1 -0.03164 -0.00355 -0.00520
Po2 0.04902 -0.00648 0.00375
Po3 0.00717 0.00689 0.00039
Po4 -0.02911 0.00904 -0.00035
Po5 -0.05766 -0.00009 -0.00674
Po6 0.05297 -0.00257 -0.00007
Po7 0.01196 0.00605 0.00546
Po8 -0.06111 0.00612 -0.00305

strain xy +2%
b1 6×5×3 -0.19947663 265.42855868 265.22908205
b2 6×5×3 0.77338759 290.14477292 290.91816051
b3 6×5×3 -0.23696543 215.29180456 215.05483913
stress -0.0205 -0.0321 -0.0152 -0.0096 -0.0089 0.6092
F1 -0.06417 -0.02352 -0.00784
F2 0.10649 -0.00601 0.00177
F3 0.02259 -0.01347 -0.01266
F4 0.06266 -0.01659 0.00482
F5 -0.01769 -0.03554 -0.00046
F6 0.01606 0.00197 0.00122
F7 -0.04214 -0.00295 -0.00847
F8 -0.12020 -0.00338 0.00018
F9 -0.01154 0.00167 0.00155
F10 -0.02388 0.07082 0.01119
F11 0.06314 -0.00588 -0.00119
F12 -0.01781 0.03774 0.00216
F13 -0.06219 0.02151 0.00698
F14 0.00528 -0.00245 -0.00147
F15 0.01978 0.01112 0.01394
F16 0.05994 0.01628 -0.00233
F17 0.00624 0.04155 -0.01914
F18 -0.05602 0.00339 0.00012
F19 -0.04294 0.00725 0.01123
F20 -0.08824 0.00434 0.00441
F21 0.01098 -0.00136 0.00055
F22 -0.02271 -0.07166 -0.01286
F23 0.00217 -0.03923 0.01266
F24 -0.10048 0.00023 -0.00112
Zr1 0.00483 0.01286 -0.01393
Zr2 0.06161 0.00313 0.00136
Zr3 -0.02223 -0.00311 0.01041
Zr4 -0.01272 -0.00518 -0.02753
Zr5 0.14856 0.04924 -0.01140
Zr6 0.01121 -0.01030 -0.00905
Zr7 0.07325 0.00037 0.00106
Zr8 0.00241 -0.00097 -0.00513
Zr9 -0.02405 -0.00415 0.01476
Zr10 0.17042 -0.03625 0.00332
Po1 0.06941 -0.00591 0.00422
Po2 0.07493 -0.00800 0.00157
Po3 -0.09603 0.00848 0.00250
Po4 -0.10295 0.01295 0.00505
Po5 0.01455 -0.00598 -0.00148
Po6 0.07905 -0.01243 0.00862
Po7 -0.09237 0.00393 0.01066
Po8 -0.06518 0.00548 -0.00020

strain xy -2%
b1 6×5×3 -0.19967228 265.42855868 265.22888639
b2 6×5×3 0.77327764 290.14477292 290.91805056
b3 6×5×3 -0.23693041 215.29180456 215.05487415
stress -0.0177 -0.0298 -0.0167 -0.0107 0.0091 -0.6083
F1 0.06257 0.02404 0.00751
F2 -0.10633 -0.00273 0.00026
F3 -0.02104 0.01115 0.01242
F4 -0.06013 0.01614 -0.00339
F5 0.01752 0.03737 0.00191
F6 -0.01704 -0.00032 -0.00055
F7 0.04279 0.00617 0.01069
F8 0.12151 0.00258 0.00400
F9 0.01167 0.00246 0.00124
F10 0.02387 -0.06899 -0.01199
F11 -0.06248 -0.00482 -0.00212
F12 0.01794 -0.03550 0.00002
F13 0.06389 -0.02052 -0.00703
F14 -0.00548 -0.00255 -0.00074
F15 -0.02190 -0.01349 -0.01357
F16 -0.06248 -0.01694 0.00347
F17 -0.00477 -0.04143 0.01541
F18 0.05700 0.00694 0.00101
F19 0.04251 -0.00470 -0.00934
F20 0.08709 -0.00078 -0.00021
F21 -0.01067 -0.00063 0.00074
F22 0.02327 0.07232 0.01129
F23 -0.00365 0.03955 -0.01526
F24 0.09941 -0.00119 0.00054
Zr1 -0.00665 -0.01037 -0.00776
Zr2 -0.06884 0.00153 -0.00003
Zr3 -0.00392 -0.00145 -0.00488
Zr4 0.02035 -0.00752 0.01743
Zr5 -0.15288 -0.03818 0.00283
Zr6 -0.00931 0.01228 -0.01184
Zr7 -0.06528 0.00330 0.00140
Zr8 0.02284 -0.00290 0.01032
Zr9 0.01595 -0.00842 -0.02570
Zr10 -0.16553 0.04764 -0.01399
Po1 -0.06867 -0.01030 -0.00030
Po2 -0.07488 -0.01128 0.00731
Po3 0.09557 0.00212 0.00898
Po4 0.10325 0.01126 0.00480
Po5 -0.01520 -0.00036 0.00126
Po6 -0.07933 -0.00864 0.00104
Po7 0.09274 0.00846 0.00308
Po8 0.06476 0.00867 -0.00018
```

A change of one cycle is a polarisation of one electron's charge times that vector over the volume. For the strain yy the phases change by -0.00107, 0.00233, -0.00862 over 2%. Multiplying by the unstrained vectors, dividing by 827.95 Å³ and by the strain, and taking 1 e/Å² as 16.022 C/m² gives 0.000, 0.046, -0.116 C/m² along x, y and z. Here and below a 3×6 matrix has the polarisation along x, y and z as rows and the strains xx, yy, zz, yz, xz and xy as columns. With the atoms held, and averaged over the symmetry, the piezoelectric tensor e in C/m² is:

```
 0.000   0.000   0.000   0.001  -0.087   0.001
 0.025   0.046  -0.040  -0.111  -0.001   0.000
-0.069  -0.116   0.018  -0.016   0.001   0.000
```

Real atoms don't stay put. The strain's forces on them, Λ, shift them by Φ⁻¹Λ, where Φ is the force constants, and the Born charges turn those shifts into a polarisation. The shifts, in Å for a strain of 1, are the following for one atom of each site, along x, y and z:

| Site | xx | yy | zz | yz | xz | xy |
| --- | --- | --- | --- | --- | --- | --- |
| F1 | 0.54 -0.60 -0.27 | -0.60 -1.30 0.31 | -0.32 0.33 0.93 | 0.04 1.83 0.03 | -0.13 0.23 0.04 | -1.33 0.03 -0.11 |
| F2 | -0.03 0.64 0.38 | 0.02 1.68 -0.98 | 0.03 -0.48 -3.16 | 0.02 -2.85 1.27 | 0.04 0.00 -0.02 | 1.58 0.03 0.02 |
| F3 | -0.63 0.11 -0.16 | 0.09 0.48 -0.88 | -0.82 -0.77 -2.05 | -0.43 -0.93 1.23 | -0.20 0.07 -0.03 | 1.13 -0.07 0.00 |
| F4 | 0.39 0.08 -0.01 | -0.82 1.24 -0.33 | 0.06 2.46 -2.67 | 0.46 -1.50 0.42 | -0.56 -0.32 0.00 | 1.39 -0.17 0.24 |
| F5 | -2.17 0.87 0.75 | -0.61 1.19 0.25 | -0.35 0.76 -0.28 | 0.02 -1.75 0.02 | -0.20 -0.06 0.26 | 0.30 -0.44 -0.25 |
| F6 | 0.02 1.27 -0.64 | 0.00 1.79 -0.98 | 0.02 0.79 -0.85 | -0.01 0.04 0.32 | -0.36 0.01 -0.02 | -0.16 0.00 0.01 |
| F7 | -0.64 -0.35 -0.15 | -0.40 1.58 -0.39 | -0.28 1.50 -1.49 | -0.16 -0.78 0.15 | -1.32 -0.11 -0.29 | -0.77 -0.03 -0.18 |
| F8 | 0.04 -1.67 -0.99 | -0.01 -1.51 0.19 | -0.04 -0.60 0.72 | -0.02 2.32 -0.34 | 0.10 0.07 0.09 | -0.56 -0.04 -0.01 |
| F9 | 0.03 -0.76 0.09 | 0.01 0.64 -0.99 | -0.01 2.82 1.18 | 0.01 -2.60 0.06 | -0.19 0.00 0.00 | 0.53 0.02 0.01 |
| F10 | 1.78 -0.24 0.11 | 3.07 1.11 -0.42 | -0.26 1.33 -0.13 | -0.09 0.27 0.20 | 0.03 0.12 0.45 | -0.57 0.19 0.15 |
| F11 | 0.05 -0.08 0.68 | -0.01 1.01 0.18 | 0.04 1.14 0.36 | -0.01 0.68 0.33 | 0.02 -0.01 0.00 | -0.19 0.01 0.00 |
| F12 | 2.24 0.79 0.66 | 0.61 1.21 0.28 | 0.36 0.88 -0.18 | -0.02 -1.71 0.07 | -0.19 -0.01 -0.28 | 0.27 0.45 0.23 |
| F13 | -0.62 -0.86 -0.48 | 0.56 -1.17 0.40 | 0.16 0.57 1.29 | -0.05 1.97 0.15 | -0.21 -0.34 -0.10 | -1.31 -0.01 0.14 |
| F14 | 0.03 -0.26 -1.71 | -0.01 1.22 0.43 | 0.03 1.12 -0.17 | 0.00 -0.38 0.58 | -0.53 -0.02 0.02 | 0.05 0.01 -0.01 |
| F15 | 0.61 0.17 -0.13 | -0.08 0.45 -0.91 | 0.84 -0.86 -2.07 | 0.44 -0.95 1.20 | -0.02 -0.07 0.10 | 1.04 0.07 -0.01 |
| F16 | -0.33 0.10 -0.03 | 0.84 1.21 -0.31 | -0.04 2.38 -2.41 | -0.45 -1.52 0.48 | -0.56 0.31 -0.01 | 1.39 0.19 -0.21 |
| F17 | 0.11 0.24 0.36 | 0.54 -0.25 0.16 | 0.71 0.17 0.21 | 0.10 1.16 0.06 | 0.37 0.01 -0.14 | 0.16 0.05 -0.21 |
| F18 | 0.02 -1.30 0.23 | 0.00 -1.84 1.11 | 0.00 1.51 -1.50 | -0.01 -0.13 0.04 | -0.39 -0.02 0.01 | -0.41 -0.01 0.02 |
| F19 | 0.71 -0.31 -0.05 | 0.43 1.49 -0.45 | 0.28 1.44 -1.35 | 0.15 -0.79 0.15 | -1.31 0.09 0.32 | -0.77 0.02 0.19 |
| F20 | -0.24 -0.89 -1.33 | 0.03 -1.46 0.97 | -0.11 -0.34 1.52 | 0.05 2.17 0.00 | -0.24 0.05 -0.10 | -0.36 0.00 0.01 |
| F21 | 0.05 2.02 -0.33 | 0.01 1.45 -1.64 | 0.00 0.20 -0.90 | 0.01 -2.54 1.44 | -0.61 -0.06 0.04 | 1.07 0.01 -0.01 |
| F22 | -1.75 -0.30 -0.05 | -3.10 1.14 -0.38 | 0.32 1.34 0.16 | 0.09 0.30 0.30 | 0.02 -0.16 -0.53 | -0.54 -0.20 -0.13 |
| F23 | 0.01 0.25 0.52 | -0.61 -0.23 0.09 | -0.59 0.27 0.39 | -0.16 1.18 0.03 | 0.40 -0.03 0.21 | 0.13 -0.06 0.19 |
| F24 | 0.04 -3.13 -0.17 | 0.00 0.25 0.28 | 0.00 0.66 0.37 | 0.00 -0.28 0.06 | -0.39 -0.03 0.01 | -0.21 0.03 -0.03 |
| Zr1 | 0.10 0.29 0.16 | 0.01 -2.00 0.18 | -0.15 -3.56 -0.26 | -0.06 0.49 -1.17 | 0.84 -0.09 -0.17 | -0.53 0.02 0.02 |
| Zr2 | -0.14 0.11 0.15 | -0.03 0.57 0.15 | 0.06 1.07 0.99 | -0.08 0.32 0.19 | 0.12 -0.06 0.27 | 0.22 -0.06 0.00 |
| Zr3 | 0.11 -0.20 -0.05 | 0.05 0.24 0.15 | -0.02 1.29 -0.94 | -0.01 0.25 0.06 | -0.30 -0.03 -0.25 | -0.32 0.08 -0.01 |
| Zr4 | -0.57 -0.14 0.00 | -0.03 0.51 -0.86 | 0.16 0.40 -0.86 | -0.03 -2.70 0.33 | -0.44 -0.53 0.09 | 0.66 0.07 0.07 |
| Zr5 | 0.05 0.63 0.22 | 0.02 -0.71 0.55 | -0.06 -1.16 1.08 | -0.02 2.16 -0.08 | -0.03 -0.34 -0.38 | 0.24 0.43 -0.01 |
| Zr6 | -0.21 0.34 0.18 | 0.03 -2.00 0.13 | 0.16 -3.66 -0.29 | 0.07 0.46 -1.21 | 0.87 0.12 0.17 | -0.52 -0.02 -0.02 |
| Zr7 | 0.23 0.13 0.11 | 0.01 0.55 0.14 | -0.03 1.07 1.06 | 0.07 0.32 0.21 | 0.13 0.03 -0.28 | 0.22 0.05 -0.01 |
| Zr8 | -0.06 -0.21 0.01 | -0.07 0.23 0.17 | 0.05 1.30 -0.66 | 0.00 0.27 0.09 | -0.30 0.00 0.26 | -0.32 -0.08 0.03 |
| Zr9 | 0.58 -0.11 0.01 | 0.06 0.53 -0.87 | -0.11 0.46 -0.83 | 0.06 -2.69 0.33 | -0.43 0.51 -0.07 | 0.65 -0.04 -0.06 |
| Zr10 | -0.27 1.13 0.57 | -0.01 -0.77 0.51 | -0.13 -1.05 1.40 | 0.04 2.08 -0.11 | 0.04 0.46 0.40 | 0.24 -0.46 -0.02 |
| Po1 | 0.05 0.48 0.34 | -0.05 1.02 0.80 | -0.07 0.01 1.95 | -0.02 1.82 0.79 | 0.97 0.06 -0.01 | 0.99 0.00 0.00 |
| Po2 | 0.01 1.28 0.27 | -0.01 -0.03 0.64 | 0.02 -2.22 2.54 | 0.00 1.24 1.76 | -0.21 0.28 0.27 | 1.64 -0.12 -0.16 |
| Po3 | -0.15 0.03 -0.10 | 0.09 -3.18 0.12 | 0.08 -3.93 -0.72 | 0.05 1.12 -2.94 | 0.41 -0.05 0.00 | -2.16 0.19 -0.10 |
| Po4 | 0.01 -0.72 0.38 | 0.02 -2.49 0.44 | 0.03 -1.42 2.16 | 0.01 -1.75 -3.04 | 1.09 0.02 0.00 | -1.38 0.01 0.01 |
| Po5 | -0.01 0.46 0.30 | -0.04 1.65 0.41 | 0.05 0.53 2.29 | -0.02 2.10 0.43 | 1.08 0.02 0.00 | 0.57 -0.05 0.00 |
| Po6 | 0.01 0.89 -0.30 | 0.04 0.03 0.57 | 0.04 -2.15 1.71 | 0.02 1.36 1.61 | -0.26 -0.21 -0.20 | 1.61 0.10 0.13 |
| Po7 | -0.01 0.15 -0.41 | -0.04 -3.15 0.12 | -0.12 -3.91 -0.32 | -0.04 1.19 -3.02 | 0.64 0.14 -0.05 | -2.18 -0.20 0.11 |
| Po8 | 0.01 -0.35 0.86 | -0.02 -2.38 0.64 | -0.01 -1.68 1.79 | -0.03 -1.28 -2.47 | 2.22 -0.08 -0.06 | -1.52 0.01 -0.01 |

They add this to e, in C/m²:

```
-0.022   0.008  -0.004   0.009  -0.061   0.085
 0.156  -0.192  -0.090   0.036   0.005  -0.002
 0.058   0.020   0.220  -0.138   0.003   0.001
```

So the whole tensor is:

```
-0.022   0.008  -0.004   0.010  -0.148   0.086
 0.182  -0.146  -0.130  -0.075   0.004  -0.001
-0.011  -0.096   0.239  -0.154   0.004   0.001
```

Its largest entry has a size of 0.24 ± 0.02 C/m². Worked out again, it changes by 0.008 with every frequency raised by 1.81%, as the tests moved the first frozen mode, with its noise added in quadrature; by 0.007 with the Born charges raised by the program's estimate of their error. In quadrature those give 0.011.

The same shifts lower the elastic constants by ΛᵀΦ⁻¹Λ/V, from a mean of 201.0 GPa for C₁₁, C₂₂ and C₃₃ with the atoms held to 120.1. At zero field, in GPa, they are:

```
178.3   10.0   19.8    3.3   -0.1    0.1
 10.0   79.2   17.0    0.2    0.1    0.0
 19.8   17.0  102.7    7.3    0.0    0.0
  3.3    0.2    7.3    8.3    0.1    0.0
 -0.1    0.1    0.0    0.1   23.6    0.7
  0.1    0.0    0.0    0.0    0.7   11.6
```

The response to a stress is d = e C⁻¹, in pC/N:

```
 -0.15    0.15   -0.14    1.48   -6.51    7.81
  1.35   -1.87   -0.57   -9.10    0.23   -0.16
 -0.01   -2.08    4.27  -22.41    0.27   -0.02
```

Over all directions, the largest longitudinal coefficient, the charge on two faces for a force across them, is 11.3 ± 1.9 pC/N, along (0.03, -0.73, -0.69). Worked out again, it changes by 1.87 with every frequency raised by 1.81%, as the tests moved the first frozen mode, with its noise added in quadrature; by 0.18 with the Born charges raised by the program's estimate of their error. In quadrature those give 1.88. The strained cells' mesh, cutoff and step weren't tested, and aren't in these error bars. In Kelvin's form, which doubles the shear constants, the lowest eigenvalue of the elastic constants is 15.2 GPa.

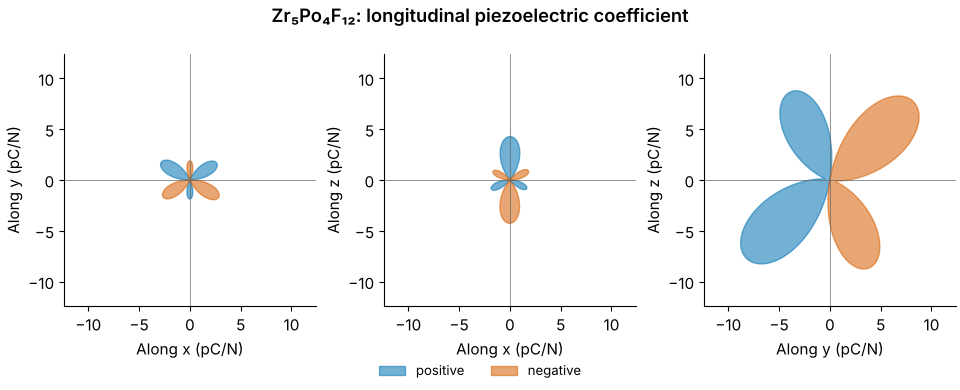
The longitudinal piezoelectric coefficient of polymorph S2 of Zr5Po4F12 in the three Cartesian planes. The distance from the centre is its size along that direction, and the colour its sign. A plane that looks empty has almost none.

## Polarisation

The point group 1 is polar. A polarisation has a meaning only against a non-polar reference, and the nearest centrosymmetric arrangement that was found in this cell needs an atom to move by 1.31 Å, so none is given.

## Second harmonics

The second-harmonic coefficients weren't calculated, since third-order perturbation theory wasn't run for this cell.

The error bars are numerical, and rounded up. They leave out the functional's own error, which is usually the larger, and all effects of temperature.

```
Our DFT code, r²SCAN+rVV10, the stress and forces of a strained cell: 42 atoms (P1 at rest), 6×5×3 k-points, 500 eV, 47 s (median of 12 runs) on one NVIDIA GB200 GPU
```

## Limits

All values are at 0 K, for a single domain.
